# The orderings of La2CeZn3Pb3Br21 on framework F2

The nominal charges in La2CeZn3Pb3Br21 are La +3, Ce +3, Zn +2, Pb +2 and Br -1. This lists ways in which its elements can be arranged on one framework, each relaxed, atoms and cell together. These energies come from a learned interatomic potential, not from DFT, and are for static structures at zero pressure.

Framework F2 was taken from state S4. In its cell of 60 atoms, La, Ce and Pb share sites, which gives 13860 arrangements. With the shared sites taken as alike it has space group P1, and 6 symmetry operations map the cell on itself. 879 distinct ones were relaxed. A lattice cluster expansion proposed most of them, by importance sampling, but every energy is the potential's own.

The mean cell, in Å and degrees: a 12.290, b 12.775, c 12.788, α 90.6, β 109.7, γ 110.2
Its other atoms, in fractional coordinates:
Zn 0.359 0.260 0.056
Zn 0.355 0.099 0.564
Zn 0.358 0.431 0.560
Zn 0.359 0.761 0.557
Zn 0.360 0.593 0.057
Zn 0.358 0.929 0.059
Br 0.171 0.081 0.416
Br 0.303 0.619 0.669
Br 0.752 0.272 0.013
Br 0.429 0.501 0.911
Br 0.572 0.378 0.170
Br 0.027 0.698 0.652
Br 0.844 0.801 0.822
Br 0.171 0.411 0.415
Br 0.303 0.952 0.670
Br 0.753 0.608 0.013
Br 0.429 0.333 0.410
Br 0.569 0.212 0.671
Br 0.027 0.033 0.651
Br 0.843 0.135 0.822
Br 0.170 0.246 0.915
Br 0.301 0.286 0.670
Br 0.752 0.440 0.512
Br 0.428 0.167 0.910
Br 0.571 0.544 0.671
Br 0.027 0.365 0.651
Br 0.844 0.468 0.823
Br 0.171 0.579 0.915
Br 0.306 0.119 0.170
Br 0.752 0.774 0.511
Br 0.430 0.001 0.410
Br 0.571 0.879 0.670
Br 0.028 0.199 0.153
Br 0.844 0.301 0.323
Br 0.171 0.913 0.915
Br 0.306 0.452 0.169
Br 0.752 0.107 0.511
Br 0.430 0.835 0.910
Br 0.572 0.712 0.171
Br 0.028 0.531 0.154
Br 0.845 0.634 0.322
Br 0.171 0.746 0.415
Br 0.306 0.786 0.169
Br 0.752 0.941 0.012
Br 0.429 0.667 0.410
Br 0.572 0.045 0.170
Br 0.028 0.866 0.153
Br 0.845 0.970 0.322
The shared sites:
1 0.009 0.191 0.490
2 0.010 0.692 0.993
3 0.008 0.025 0.991
4 0.009 0.359 0.992
5 0.009 0.526 0.490
6 0.009 0.858 0.492
7 0.604 0.723 0.859
8 0.602 0.055 0.858
9 0.605 0.389 0.860
10 0.600 0.220 0.358
11 0.604 0.555 0.358
12 0.601 0.888 0.357

Each line gives the elements on the shared sites in that order, the space group before relaxing if it isn't P1, the number of arrangements that symmetry makes the same as this one, the relaxed volume in Å³/atom, and the energy in meV per atom above the lowest state of La2CeZn3Pb3Br21 that the search found. These are the 100 lowest of the 879, in no order.

La Ce La Pb Pb Ce Pb Pb Pb La Pb La, ×6, 29.26, +3.7
La La La La Pb Ce Pb Pb Pb Ce Pb Pb, ×6, 29.14, +2.1
Ce La La Pb La Pb Pb Pb Pb Pb Ce La, ×6, 29.22, +3.6
La Pb Ce La La Pb Pb Pb Pb Pb Ce La, ×6, 29.22, +3.3
La La Pb Ce La Pb La Pb Pb Pb Ce Pb, ×6, 29.11, +2.0
La Ce La La Ce Pb Pb La Pb Pb Pb Pb, ×6, 29.14, +3.2
La La Ce La La Pb Pb Pb Pb Pb Pb Ce, ×6, 29.16, +3.5
La Pb La Ce Pb La Pb Pb Pb Ce Pb La, ×6, 29.26, +2.8
Pb Ce La Pb La La Pb Ce La Pb Pb Pb, ×6, 29.21, +3.4
La La La Pb La Pb Pb Ce Ce Pb Pb Pb, ×6, 29.24, +3.7
La Ce Pb Ce Pb La Pb La Pb La Pb Pb, ×6, 29.10, +3.2
Ce La Pb La Pb La Pb Pb Pb La Ce Pb, ×6, 29.25, +3.7
Ce Ce Pb La Pb La Pb Pb Pb La Pb La, ×6, 29.31, +2.4
Pb Ce Pb La La La La Pb Pb Pb Pb Ce, ×6, 29.09, +2.0
Pb La Pb Ce La Ce La Pb Pb Pb Pb La, ×6, 29.11, +2.0
Ce La Pb Ce Pb La Pb Pb Pb La La Pb, ×6, 29.24, +3.1
Pb Ce La Pb La La Pb Pb Pb Pb Ce La, ×6, 29.26, +2.9
Ce La Pb Ce La La La Pb Pb Pb Pb Pb, ×6, 29.14, +2.1
Ce La Pb La La Ce Pb Pb Pb Pb Pb La, ×6, 29.23, +2.9
Pb La Pb Ce Ce La La Pb La Pb Pb Pb, ×6, 29.25, +2.6
La Ce Pb Ce La La Pb Pb Pb La Pb Pb, ×6, 29.14, +3.1
Ce La La Pb Pb La Pb Pb Pb La Ce Pb, ×6, 29.24, +3.6
La Ce La Ce Pb La La Pb Pb Pb Pb Pb, ×6, 29.14, +3.3
Pb Pb La Ce La Ce La Pb Pb Pb Pb La, ×6, 29.10, +3.2
La La Pb La Pb Ce Pb Ce Pb La Pb Pb, ×6, 29.10, +3.5
La Ce Pb Ce La Pb La Pb La Pb Pb Pb, ×6, 29.29, +3.7
La La Pb La La Ce Pb Pb Pb Ce Pb Pb, ×6, 29.12, +3.7
La Ce Pb La La Pb Ce La Pb Pb Pb Pb, ×6, 29.23, +3.3
Ce Pb La La Pb La Ce Pb La Pb Pb Pb, ×6, 29.25, +3.5
Pb Pb Ce La La La Pb Pb Pb Ce Pb La, ×6, 29.25, +3.5
Pb Ce La La La La Pb Pb Pb Pb Pb Ce, ×6, 29.13, +2.1
Ce La La Pb Pb La Pb Ce Pb La Pb Pb, ×6, 29.09, +2.1
La La La Pb Ce Pb Pb Pb Pb Pb Ce La, ×6, 29.23, +3.4
La La La Ce Pb Ce La Pb Pb Pb Pb Pb, ×6, 29.13, +3.3
La La Pb Ce Pb Ce La Pb Pb La Pb Pb, ×3, 29.21, +3.7
La La Pb La Pb Ce La Pb Pb Pb Ce Pb, ×6, 29.10, +3.6
La Ce La Pb Pb La Pb Pb Pb La Ce Pb, ×6, 29.24, +3.5
Ce Pb Ce La Pb La Pb Pb Pb La Pb La, ×6, 29.26, +2.5
La La Pb La Ce Ce Pb Pb Pb Pb Pb La, ×6, 29.21, +3.0
La La Pb Ce La Pb La Ce Pb Pb Pb Pb, ×6, 29.23, +3.6
Ce La La Ce La La Pb Pb Pb Pb Pb Pb, ×6, 29.11, +1.0
La La Pb La Pb Ce Ce Pb Pb Pb Pb La, ×6, 29.22, +2.8
Ce La La Pb La Pb Pb Pb Pb Pb La Ce, ×6, 29.24, +3.1
La Pb La Ce Pb La Pb Pb Pb La Pb Ce, ×6, 29.25, +3.1
Pb Ce La Ce La La Pb Pb La Pb Pb Pb, ×6, 29.14, +3.4
Pb Pb Ce Ce La La Pb Pb Pb Pb La La, ×6, 29.30, +2.3
Pb Ce Pb Ce La La La Pb Pb Pb Pb La, ×6, 29.12, +1.9
Pb Pb La La Ce Ce Pb Pb La Pb Pb La, ×6, 29.21, +3.7
Ce La Ce La La Pb Pb La Pb Pb Pb Pb, ×6, 29.13, +3.2
La Ce La Pb Ce Pb Pb La La Pb Pb Pb, ×6, 29.23, +3.3
Pb La Pb La Ce Ce La Pb La Pb Pb Pb, ×6, 29.25, +2.5
La La La La Pb Ce Ce Pb Pb Pb Pb Pb, ×6, 29.13, +3.6
Pb La La Ce La La Pb Pb Pb Pb Pb Ce, ×6, 29.14, +2.2
Ce La Pb Ce La Pb La Pb Pb Pb La Pb, ×6, 29.11, +1.9
Ce La La Ce La Pb Pb La Pb Pb Pb Pb, ×6, 29.13, +3.3
La La La La Ce Ce Pb Pb Pb Pb Pb Pb, ×6, 29.11, +1.0
La Ce Pb La Pb La Pb Pb Pb Ce Pb La, ×6, 29.31, +2.4
Ce La La Pb La Ce Pb La Pb Pb Pb Pb, ×6, 29.13, +3.6
La Ce Ce Pb Pb La Pb Pb Pb La La Pb, ×6, 29.24, +2.9
Ce Pb La Ce Pb La La Pb La Pb Pb Pb, ×6, 29.23, +3.0
Ce Pb La Ce La La Pb Pb La Pb Pb Pb, ×6, 29.11, +3.5
Pb Pb La La Ce Ce La Pb Pb Pb Pb La, ×6, 29.11, +3.1
Ce Pb La Ce Pb La Pb Pb Pb La Pb La, ×6, 29.26, +2.6
La Ce Ce Pb La Pb Pb La La Pb Pb Pb, ×6, 29.23, +3.3
La Ce Pb La La La Ce Pb Pb Pb Pb Pb, ×6, 29.11, +3.8
Ce La La La Pb La Pb Pb Pb Pb Pb Ce, ×6, 29.21, +3.5
La Pb La Ce Pb Ce La Pb La Pb Pb Pb, ×6, 29.24, +3.1
Pb Pb La La La Ce La Pb Ce Pb Pb Pb, ×6, 29.23, +3.4
La La Pb La La Pb Ce Ce Pb Pb Pb Pb, ×6, 29.23, +3.6
Ce La La La Pb La Ce Pb Pb Pb Pb Pb, ×6, 29.13, +3.6
La La Ce Pb Pb Ce Pb La Pb La Pb Pb, ×6, 29.11, +1.9
La Ce Pb La Pb Ce Pb La Pb La Pb Pb, ×6, 29.10, +3.0
La La Ce Pb La La Pb Pb Pb Pb Pb Ce, ×6, 29.18, +3.5
Pb Pb La La Ce La La Pb Ce Pb Pb Pb, ×6, 29.23, +3.3
Ce La Pb La Ce Pb La Pb La Pb Pb Pb, ×6, 29.28, +3.6
La La Ce La Ce La Pb Pb Pb Pb Pb Pb, ×3, 29.12, +1.1
Ce La La Pb La Ce Pb Pb Pb Pb La Pb, ×6, 29.14, +3.4
Ce La Pb Ce Pb La La Pb La Pb Pb Pb, ×6, 29.30, +3.6
Ce Ce Pb La Pb La La La Pb Pb Pb Pb, ×6, 29.23, +3.3
Pb Pb La Ce Ce La Pb Pb La Pb Pb La, ×6, 29.20, +3.7
La Pb La Ce Ce La Pb Pb La Pb Pb Pb, ×6, 29.12, +3.6
Pb Pb Ce La Ce La La Pb Pb Pb Pb La, ×6, 29.14, +3.3
Ce Ce La Pb La Pb Pb La La Pb Pb Pb, ×6, 29.24, +3.2
La La La Pb Ce Ce Pb La Pb Pb Pb Pb, ×6, 29.13, +3.6
Ce La La Pb Ce Pb Pb La La Pb Pb Pb, ×6, 29.24, +3.0
Pb Pb La La La Ce Ce Pb La Pb Pb Pb, ×6, 29.24, +3.7
La La Ce La La Pb Pb Ce Pb Pb Pb Pb, ×6, 29.13, +3.6
Pb Ce La La La La Pb Pb Ce Pb Pb Pb, ×6, 29.14, +3.7
La Ce La Pb Pb Ce Pb Pb Pb La La Pb, ×6, 29.22, +3.2
La Pb La Ce La Ce Pb Pb Pb Pb Pb La, ×6, 29.13, +3.3
La Pb Ce Ce Pb La La Pb La Pb Pb Pb, ×6, 29.23, +3.2
Ce Pb La La Ce Pb Pb Pb La Pb La Pb, ×6, 29.10, +2.0
Ce Ce La Pb La La Pb La Pb Pb Pb Pb, ×6, 29.13, +3.6
La Pb Ce Ce La La Pb Pb La Pb Pb Pb, ×6, 29.13, +3.4
La Ce Pb La Ce La Pb Pb Pb La Pb Pb, ×6, 29.13, +3.3
Pb Ce Pb La Ce La Pb Pb Pb La Pb La, ×6, 29.23, +3.1
La La Ce La Pb Ce Pb Pb Pb La Pb Pb, ×6, 29.13, +2.1
La Pb La Ce La Pb Pb Pb Pb Pb Ce La, ×6, 29.22, +3.2
La La Pb Ce Pb Ce Pb Pb Pb La Pb La, ×6, 29.30, +3.7
Ce Ce La La Pb La Pb Pb Pb La Pb Pb, ×6, 29.14, +2.2

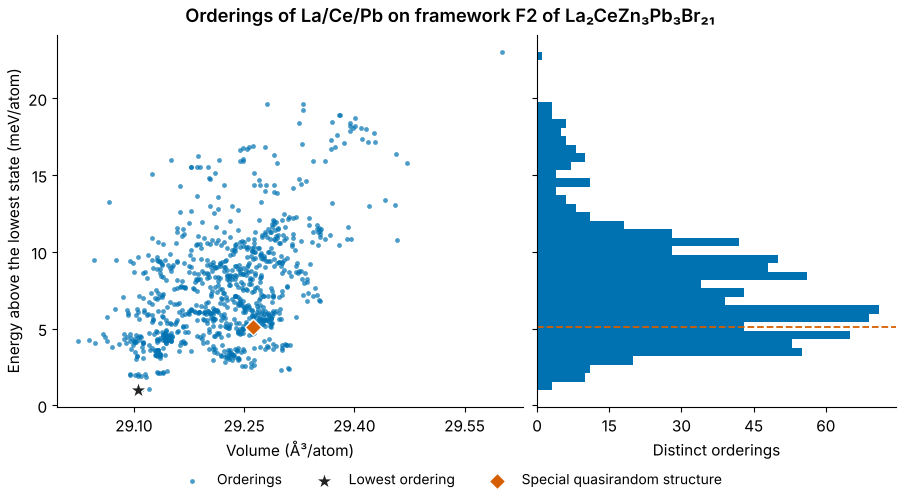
A sample of 879 orderings of La/Ce/Pb in the 60-atom cell of framework F2, weighted towards low energies, lies from +1.0 to +23.0 meV/atom once relaxed. The special quasirandom structure lies at +5.1.
